# Absorption with the atoms in motion: Np5Ge4F28, polymorph S4

The nominal charges in Np5Ge4F28 are Np +4, Ge +2 and F -1.

## Absorption with the atoms in motion, of Np5Ge4F28 in polymorph S4

Structure: F3-1 (P1), 37 atoms, which stands for 89% of the polymorph's weight at 300 K; these results are for that ordering alone
Spins: parallel (Np↑, Np↑, Np↑, Np↑, Np↑), held fully ordered at every temperature; U − J: Np 5.3 eV, from the calculation of the Hubbard U

Displacing a supercell's atoms lets light drive transitions that the static crystal forbids, by momentum or by symmetry, and it shifts and smears the allowed ones. So the independent-particle spectrum of the main supercell of 74 atoms, from the calculation of the gap against temperature, is compared at rest and as displaced for 300 K. Each is VASP's, in r²SCAN+rVV10+U at the held density, on a 3×3×2 mesh of 9 distinct wave vectors, with Gaussians of 0.1 eV. It is used up to 7.39 eV, within which the empty bands cover every transition. The density comes from one wave vector and the mesh need not have the crystal's symmetry, so directions that should be alike can differ a little.

### At rest

The least gap on the mesh is 3.3881 eV. VASP printed these diagonal components:

```
  frequency dependent IMAGINARY DIELECTRIC FUNCTION (independent particle, no local field effects) density-density
     E(ev)      X         Y         Z
    1.500000    0.000000    0.000000    0.000000
    1.600000    0.000000    0.000000    0.000000
    1.700000    0.000000    0.000000    0.000000
    1.800000    0.000000    0.000000    0.000000
    1.900000    0.000000    0.000000    0.000000
    2.000000    0.000000    0.000000    0.000000
    2.100000    0.000000    0.000000    0.000000
    2.200000    0.000000    0.000000    0.000000
    2.300000    0.000000    0.000000    0.000000
    2.400000    0.000000    0.000000    0.000000
    2.500000    0.000000    0.000000    0.000000
    2.600000    0.000000    0.000000    0.000000
    2.700000    0.000000    0.000000    0.000000
    2.800000    0.000000    0.000000    0.000000
    2.900000    0.000000    0.000000    0.000000
    3.000000    0.000000    0.000000    0.000000
    3.100000    0.000000    0.000001    0.000002
    3.200000    0.000066    0.000183    0.000291
    3.300000    0.002254    0.005108    0.009106
    3.400000    0.014878    0.024810    0.054183
    3.500000    0.027748    0.032857    0.095905
    3.600000    0.035841    0.058005    0.112165
    3.700000    0.053740    0.132204    0.130882
    3.800000    0.086096    0.165555    0.130716
    3.900000    0.090115    0.103874    0.129296
    4.000000    0.078977    0.092877    0.174657
    4.100000    0.096045    0.116319    0.238966
    4.200000    0.104702    0.099413    0.260091
    4.300000    0.098565    0.084933    0.226167
    4.400000    0.082871    0.099100    0.232330
    4.500000    0.074810    0.088998    0.241263
    4.600000    0.079405    0.088788    0.237386
    4.700000    0.071665    0.107976    0.211168
    4.800000    0.076197    0.143491    0.203616
    4.900000    0.149941    0.191066    0.196059
    5.000000    0.218660    0.212824    0.170815
    5.100000    0.254027    0.265478    0.178481
    5.200000    0.318322    0.367096    0.200813
    5.300000    0.414875    0.564419    0.240633
    5.400000    0.639310    0.829220    0.368400
    5.500000    1.350258    1.039697    0.529739
    5.600000    1.883413    0.939214    0.505504
    5.700000    1.780774    1.164016    0.494249
    5.800000    1.750670    2.058554    0.666218
    5.900000    2.175724    2.415926    0.794634
    6.000000    2.276253    2.378244    0.816710
    6.100000    2.205494    2.012972    0.910149
    6.200000    2.021424    1.927799    1.280441
    6.300000    2.176519    1.916790    1.740862
    6.400000    2.124771    1.793555    1.804307
    6.500000    1.923295    1.527747    1.700989
    6.600000    1.788770    1.229786    1.841483
    6.700000    1.768766    1.198791    2.027056
    6.800000    1.662811    1.229102    2.364393
    6.900000    1.513300    1.249246    2.826576
    7.000000    1.389327    1.330655    3.256847
    7.100000    1.356135    1.504241    3.110706
    7.200000    1.389536    1.410671    2.734184
    7.300000    1.376176    1.277924    2.222823
```

### At 300 K, pattern 1, forward

The least gap on the mesh is 2.9309 eV. VASP printed these diagonal components:

```
  frequency dependent IMAGINARY DIELECTRIC FUNCTION (independent particle, no local field effects) density-density
     E(ev)      X         Y         Z
    1.500000    0.000000    0.000000    0.000000
    1.600000    0.000000    0.000000    0.000000
    1.700000    0.000000    0.000000    0.000000
    1.800000    0.000000    0.000000    0.000000
    1.900000    0.000000    0.000000    0.000000
    2.000000    0.000000    0.000000    0.000000
    2.100000    0.000000    0.000000    0.000000
    2.200000    0.000000    0.000000    0.000000
    2.300000    0.000000    0.000000    0.000000
    2.400000    0.000000    0.000000    0.000000
    2.500000    0.000000    0.000000    0.000000
    2.600000    0.000000    0.000000    0.000000
    2.700000    0.000003    0.000001    0.000001
    2.800000    0.000141    0.000075    0.000044
    2.900000    0.001276    0.000725    0.000847
    3.000000    0.003890    0.003187    0.007354
    3.100000    0.007064    0.009558    0.016218
    3.200000    0.006725    0.013868    0.016626
    3.300000    0.011785    0.024989    0.038822
    3.400000    0.020365    0.029273    0.041857
    3.500000    0.025149    0.020965    0.023401
    3.600000    0.038796    0.017853    0.028881
    3.700000    0.047797    0.027375    0.048041
    3.800000    0.044746    0.043632    0.065888
    3.900000    0.043139    0.053391    0.075222
    4.000000    0.042413    0.049361    0.085724
    4.100000    0.050324    0.072166    0.131601
    4.200000    0.067271    0.140785    0.207841
    4.300000    0.071149    0.140788    0.222997
    4.400000    0.082790    0.106488    0.212939
    4.500000    0.100337    0.131752    0.156743
    4.600000    0.141032    0.148551    0.126517
    4.700000    0.227604    0.153289    0.137834
    4.800000    0.262866    0.157439    0.153053
    4.900000    0.303955    0.213288    0.178821
    5.000000    0.552981    0.315701    0.231599
    5.100000    0.922664    0.547112    0.289791
    5.200000    0.746332    0.815293    0.376527
    5.300000    0.812070    0.977127    0.479025
    5.400000    1.142778    1.421504    0.602451
    5.500000    1.498989    2.093626    0.691882
    5.600000    1.706594    2.356315    0.717515
    5.700000    2.202529    2.015491    0.727151
    5.800000    2.354073    1.894978    0.717638
    5.900000    2.129596    1.925372    0.825670
    6.000000    2.024924    1.686930    1.066183
    6.100000    1.970319    1.526689    1.223758
    6.200000    1.817970    1.480098    1.276685
    6.300000    1.654274    1.501885    1.381310
    6.400000    1.510786    1.349463    1.493330
    6.500000    1.498157    1.204341    1.774452
    6.600000    1.503953    1.203286    2.092934
    6.700000    1.359905    1.241539    2.318676
    6.800000    1.297503    1.281888    2.496657
    6.900000    1.258347    1.324329    2.522880
    7.000000    1.208755    1.313327    2.417531
    7.100000    1.267760    1.266576    2.320694
    7.200000    1.400245    1.228523    2.266495
    7.300000    1.384710    1.225173    2.237954
```

### At 300 K, pattern 1, reversed

The least gap on the mesh is 2.0465 eV. VASP printed these diagonal components:

```
  frequency dependent IMAGINARY DIELECTRIC FUNCTION (independent particle, no local field effects) density-density
     E(ev)      X         Y         Z
    1.500000    0.000000    0.000000    0.000000
    1.600000    0.000000    0.000000    0.000000
    1.700000    0.000000    0.000000    0.000000
    1.800000    0.000002    0.000002    0.000005
    1.900000    0.000123    0.000138    0.000337
    2.000000    0.001248    0.001476    0.003417
    2.100000    0.002666    0.006207    0.013238
    2.200000    0.004929    0.017581    0.057600
    2.300000    0.007659    0.023697    0.139838
    2.400000    0.010922    0.028777    0.153056
    2.500000    0.017205    0.031952    0.091117
    2.600000    0.024133    0.032223    0.081267
    2.700000    0.025052    0.042218    0.053992
    2.800000    0.021909    0.050298    0.048650
    2.900000    0.030213    0.061461    0.073112
    3.000000    0.048089    0.074967    0.088165
    3.100000    0.089529    0.112203    0.186210
    3.200000    0.087749    0.098641    0.185475
    3.300000    0.052766    0.053677    0.131200
    3.400000    0.052945    0.060999    0.186110
    3.500000    0.064291    0.065102    0.233319
    3.600000    0.061510    0.082102    0.155530
    3.700000    0.085927    0.097190    0.163143
    3.800000    0.085861    0.084871    0.158532
    3.900000    0.073389    0.087588    0.155697
    4.000000    0.061749    0.083029    0.131088
    4.100000    0.080757    0.078013    0.099552
    4.200000    0.128477    0.092367    0.118506
    4.300000    0.184798    0.116794    0.187613
    4.400000    0.312086    0.143981    0.251215
    4.500000    0.298951    0.159842    0.231917
    4.600000    0.318555    0.192013    0.210284
    4.700000    0.378911    0.312123    0.238950
    4.800000    0.462419    0.433282    0.270151
    4.900000    0.479455    0.497302    0.245540
    5.000000    0.481217    0.521958    0.249643
    5.100000    0.513858    0.632989    0.355716
    5.200000    0.662850    0.877258    0.520081
    5.300000    0.765085    0.920399    0.498079
    5.400000    0.887833    1.077008    0.484672
    5.500000    1.258649    1.131289    0.554323
    5.600000    1.453374    1.285586    0.694850
    5.700000    1.520115    1.651057    0.803827
    5.800000    1.490862    1.623707    0.854175
    5.900000    1.631031    1.572921    0.982151
    6.000000    1.947709    1.600178    1.199853
    6.100000    2.062951    1.638040    1.515484
    6.200000    2.185755    1.638442    1.946900
    6.300000    2.189169    1.634918    2.153042
    6.400000    2.261063    1.584950    2.300423
    6.500000    2.349456    1.518412    2.159519
    6.600000    2.132212    1.468576    1.914598
    6.700000    1.800049    1.491177    2.079650
    6.800000    1.656606    1.479299    2.377501
    6.900000    1.525817    1.512449    2.337855
    7.000000    1.374465    1.555133    2.095613
    7.100000    1.399190    1.559015    2.030082
    7.200000    1.482438    1.530592    2.230186
    7.300000    1.529009    1.506923    2.214314
```

### At 300 K, pattern 2, forward

The least gap on the mesh is 1.9753 eV. VASP printed these diagonal components:

```
  frequency dependent IMAGINARY DIELECTRIC FUNCTION (independent particle, no local field effects) density-density
     E(ev)      X         Y         Z
    1.500000    0.000000    0.000000    0.000000
    1.600000    0.000000    0.000000    0.000000
    1.700000    0.000000    0.000003    0.000001
    1.800000    0.000008    0.000331    0.000080
    1.900000    0.000149    0.005387    0.001316
    2.000000    0.000620    0.012534    0.003591
    2.100000    0.002238    0.006695    0.004126
    2.200000    0.016416    0.021914    0.020563
    2.300000    0.046529    0.078227    0.081580
    2.400000    0.046305    0.083223    0.097311
    2.500000    0.030432    0.033456    0.120009
    2.600000    0.052241    0.029277    0.223523
    2.700000    0.067130    0.025863    0.128543
    2.800000    0.052081    0.018332    0.056786
    2.900000    0.039841    0.015605    0.051428
    3.000000    0.020773    0.012766    0.043139
    3.100000    0.014383    0.033797    0.054874
    3.200000    0.022317    0.066517    0.086093
    3.300000    0.025019    0.060601    0.091865
    3.400000    0.023204    0.053314    0.117421
    3.500000    0.048526    0.093403    0.194912
    3.600000    0.077939    0.146702    0.239164
    3.700000    0.093087    0.122692    0.234829
    3.800000    0.098556    0.103008    0.216024
    3.900000    0.086564    0.108391    0.163112
    4.000000    0.114584    0.142694    0.168691
    4.100000    0.144762    0.184921    0.179052
    4.200000    0.131225    0.156734    0.166163
    4.300000    0.098712    0.152675    0.155529
    4.400000    0.133872    0.221103    0.214436
    4.500000    0.197745    0.349988    0.271299
    4.600000    0.183270    0.369298    0.234468
    4.700000    0.190581    0.447984    0.250797
    4.800000    0.254374    0.541673    0.283963
    4.900000    0.335960    0.581787    0.312492
    5.000000    0.431982    0.549886    0.331734
    5.100000    0.725749    0.533338    0.339291
    5.200000    1.167146    0.685615    0.356522
    5.300000    1.421055    1.179187    0.364667
    5.400000    1.390711    1.699122    0.391297
    5.500000    1.247852    1.359390    0.459968
    5.600000    1.579981    1.106440    0.597437
    5.700000    2.114763    1.269958    0.744078
    5.800000    2.118416    1.503813    0.813768
    5.900000    1.999614    1.848757    0.842704
    6.000000    2.035545    2.024176    0.928656
    6.100000    2.183061    2.004976    1.097112
    6.200000    2.325978    2.080864    1.267583
    6.300000    2.118361    1.805305    1.500722
    6.400000    1.710417    1.520262    1.747366
    6.500000    1.593842    1.397084    2.032531
    6.600000    1.578626    1.436881    2.042346
    6.700000    1.451807    1.386669    2.012091
    6.800000    1.372278    1.343167    2.157841
    6.900000    1.322028    1.390891    2.225941
    7.000000    1.377416    1.403920    2.164703
    7.100000    1.369726    1.352157    2.252592
    7.200000    1.290268    1.257402    2.222627
    7.300000    1.282131    1.279336    2.261093
```

### At 300 K, pattern 2, reversed

The least gap on the mesh is 2.3734 eV. VASP printed these diagonal components:

```
  frequency dependent IMAGINARY DIELECTRIC FUNCTION (independent particle, no local field effects) density-density
     E(ev)      X         Y         Z
    1.500000    0.000000    0.000000    0.000000
    1.600000    0.000000    0.000000    0.000000
    1.700000    0.000000    0.000000    0.000000
    1.800000    0.000000    0.000000    0.000000
    1.900000    0.000000    0.000000    0.000000
    2.000000    0.000000    0.000000    0.000000
    2.100000    0.000000    0.000039    0.000005
    2.200000    0.000047    0.003756    0.000757
    2.300000    0.001070    0.049832    0.027414
    2.400000    0.006338    0.102547    0.209596
    2.500000    0.011431    0.056304    0.329617
    2.600000    0.008299    0.027856    0.162458
    2.700000    0.003612    0.018473    0.044791
    2.800000    0.002893    0.015980    0.029479
    2.900000    0.003861    0.008208    0.019865
    3.000000    0.009720    0.007320    0.013287
    3.100000    0.012973    0.020939    0.023740
    3.200000    0.024043    0.044065    0.047629
    3.300000    0.028654    0.052579    0.060470
    3.400000    0.016539    0.041911    0.063744
    3.500000    0.030188    0.056927    0.087312
    3.600000    0.033557    0.061967    0.110400
    3.700000    0.031093    0.060783    0.146754
    3.800000    0.060274    0.064960    0.215621
    3.900000    0.094272    0.075838    0.202933
    4.000000    0.099472    0.086196    0.196833
    4.100000    0.073491    0.080651    0.171161
    4.200000    0.099187    0.085024    0.118154
    4.300000    0.173385    0.094292    0.148771
    4.400000    0.173226    0.096745    0.185593
    4.500000    0.254897    0.110558    0.208127
    4.600000    0.356705    0.151635    0.190989
    4.700000    0.318150    0.148706    0.162865
    4.800000    0.489869    0.174858    0.170799
    4.900000    0.610858    0.227573    0.202291
    5.000000    0.481283    0.322124    0.248968
    5.100000    0.370545    0.460554    0.272597
    5.200000    0.343537    0.597601    0.319772
    5.300000    0.461346    0.991165    0.372469
    5.400000    0.671176    1.263435    0.433685
    5.500000    0.925535    1.236536    0.513136
    5.600000    1.324916    1.522347    0.654320
    5.700000    1.720037    2.055741    0.880422
    5.800000    1.748189    1.955528    1.163918
    5.900000    1.504161    1.761956    1.391243
    6.000000    1.550316    1.858500    1.454908
    6.100000    1.697788    1.866051    1.418858
    6.200000    1.887547    1.574917    1.648197
    6.300000    2.243274    1.379673    1.910190
    6.400000    2.041716    1.252522    1.873368
    6.500000    1.893339    1.238542    1.901430
    6.600000    1.740166    1.339003    1.965888
    6.700000    1.569229    1.341760    2.074582
    6.800000    1.621469    1.216890    2.057659
    6.900000    1.695508    1.193355    2.162386
    7.000000    1.689556    1.160432    2.514460
    7.100000    1.638627    1.159625    2.577649
    7.200000    1.688225    1.233002    2.389862
    7.300000    1.725195    1.334456    2.293101
```

### The onset and the weight

VASP's data file has the same curves more finely. Averaged over the three directions, over steps of 0.02 eV, and over each pair of arrangements, they are:

```
E (eV), at rest, pattern 1, pattern 2
1.80 0.0000 0.0000 0.0001
1.82 0.0000 0.0000 0.0001
1.84 0.0000 0.0000 0.0003
1.86 0.0000 0.0000 0.0005
1.88 0.0000 0.0001 0.0008
1.90 0.0000 0.0001 0.0011
1.92 0.0000 0.0002 0.0016
1.94 0.0000 0.0003 0.0020
1.96 0.0000 0.0005 0.0024
1.98 0.0000 0.0007 0.0027
2.00 0.0000 0.0010 0.0028
2.02 0.0000 0.0014 0.0027
2.04 0.0000 0.0018 0.0026
2.06 0.0000 0.0022 0.0024
2.08 0.0000 0.0028 0.0022
2.10 0.0000 0.0037 0.0022
2.12 0.0000 0.0049 0.0025
2.14 0.0000 0.0064 0.0033
2.16 0.0000 0.0084 0.0047
2.18 0.0000 0.0107 0.0071
2.20 0.0000 0.0134 0.0107
2.22 0.0000 0.0162 0.0155
2.24 0.0000 0.0193 0.0218
2.26 0.0000 0.0224 0.0293
2.28 0.0000 0.0255 0.0380
2.30 0.0000 0.0285 0.0475
2.32 0.0000 0.0310 0.0574
2.34 0.0000 0.0328 0.0672
2.36 0.0000 0.0336 0.0764
2.38 0.0000 0.0333 0.0844
2.40 0.0000 0.0321 0.0908
2.42 0.0000 0.0302 0.0951
2.44 0.0000 0.0281 0.0975
2.46 0.0000 0.0261 0.0983
2.48 0.0000 0.0245 0.0979
2.50 0.0000 0.0234 0.0969
2.52 0.0000 0.0228 0.0956
2.54 0.0000 0.0227 0.0941
2.56 0.0000 0.0228 0.0919
2.58 0.0000 0.0229 0.0886
2.60 0.0000 0.0229 0.0839
2.62 0.0000 0.0226 0.0776
2.64 0.0000 0.0221 0.0703
2.66 0.0000 0.0214 0.0625
2.68 0.0000 0.0208 0.0550
2.70 0.0000 0.0202 0.0481
2.72 0.0000 0.0199 0.0424
2.74 0.0000 0.0197 0.0377
2.76 0.0000 0.0197 0.0341
2.78 0.0000 0.0198 0.0313
2.80 0.0000 0.0202 0.0293
2.82 0.0000 0.0209 0.0278
2.84 0.0000 0.0220 0.0266
2.86 0.0000 0.0237 0.0256
2.88 0.0000 0.0257 0.0244
2.90 0.0000 0.0279 0.0231
2.92 0.0000 0.0301 0.0217
2.94 0.0000 0.0320 0.0202
2.96 0.0000 0.0337 0.0190
2.98 0.0000 0.0353 0.0181
3.00 0.0000 0.0377 0.0179
3.02 0.0000 0.0413 0.0183
3.04 0.0000 0.0468 0.0194
3.06 0.0000 0.0540 0.0212
3.08 0.0000 0.0621 0.0237
3.10 0.0000 0.0700 0.0268
3.12 0.0000 0.0760 0.0306
3.14 0.0000 0.0789 0.0349
3.16 0.0000 0.0781 0.0395
3.18 0.0001 0.0741 0.0441
3.20 0.0002 0.0682 0.0484
3.22 0.0004 0.0618 0.0519
3.24 0.0009 0.0565 0.0542
3.26 0.0018 0.0531 0.0551
3.28 0.0033 0.0518 0.0547
3.30 0.0056 0.0523 0.0532
3.32 0.0089 0.0540 0.0513
3.34 0.0134 0.0565 0.0497
3.36 0.0189 0.0593 0.0492
3.38 0.0250 0.0623 0.0502
3.40 0.0313 0.0653 0.0528
3.42 0.0371 0.0681 0.0570
3.44 0.0422 0.0706 0.0627
3.46 0.0463 0.0722 0.0696
3.48 0.0495 0.0727 0.0772
3.50 0.0522 0.0720 0.0852
3.52 0.0547 0.0702 0.0930
3.54 0.0574 0.0679 0.0999
3.56 0.0606 0.0658 0.1055
3.58 0.0643 0.0644 0.1094
3.60 0.0687 0.0642 0.1115
3.62 0.0741 0.0655 0.1124
3.64 0.0806 0.0680 0.1126
3.66 0.0883 0.0714 0.1127
3.68 0.0968 0.0750 0.1134
3.70 0.1056 0.0782 0.1149
3.72 0.1138 0.0803 0.1172
3.74 0.1208 0.0813 0.1198
3.76 0.1255 0.0814 0.1226
3.78 0.1277 0.0810 0.1249
3.80 0.1273 0.0806 0.1263
3.82 0.1248 0.0807 0.1267
3.84 0.1208 0.0811 0.1261
3.86 0.1161 0.0815 0.1247
3.88 0.1116 0.0817 0.1230
3.90 0.1079 0.0814 0.1219
3.92 0.1055 0.0804 0.1219
3.94 0.1049 0.0791 0.1234
3.96 0.1064 0.0777 0.1263
3.98 0.1101 0.0764 0.1303
4.00 0.1156 0.0756 0.1347
4.02 0.1225 0.0753 0.1386
4.04 0.1302 0.0759 0.1413
4.06 0.1378 0.0776 0.1423
4.08 0.1447 0.0807 0.1414
4.10 0.1503 0.0855 0.1390
4.12 0.1546 0.0921 0.1355
4.14 0.1571 0.1000 0.1319
4.16 0.1579 0.1088 0.1288
4.18 0.1571 0.1177 0.1268
4.20 0.1547 0.1258 0.1262
4.22 0.1510 0.1328 0.1269
4.24 0.1468 0.1386 0.1286
4.26 0.1425 0.1437 0.1310
4.28 0.1390 0.1486 0.1339
4.30 0.1366 0.1541 0.1373
4.32 0.1357 0.1603 0.1412
4.34 0.1358 0.1672 0.1462
4.36 0.1367 0.1741 0.1526
4.38 0.1375 0.1802 0.1608
4.40 0.1381 0.1848 0.1709
4.42 0.1380 0.1872 0.1827
4.44 0.1374 0.1873 0.1956
4.46 0.1365 0.1856 0.2087
4.48 0.1356 0.1828 0.2211
4.50 0.1350 0.1800 0.2319
4.52 0.1349 0.1780 0.2405
4.54 0.1350 0.1777 0.2462
4.56 0.1353 0.1794 0.2490
4.58 0.1354 0.1834 0.2492
4.60 0.1352 0.1896 0.2477
4.62 0.1345 0.1977 0.2457
4.64 0.1335 0.2073 0.2443
4.66 0.1323 0.2181 0.2448
4.68 0.1311 0.2296 0.2476
4.70 0.1303 0.2414 0.2534
4.72 0.1302 0.2531 0.2620
4.74 0.1311 0.2641 0.2734
4.76 0.1331 0.2740 0.2871
4.78 0.1365 0.2825 0.3027
4.80 0.1412 0.2898 0.3193
4.82 0.1473 0.2960 0.3355
4.84 0.1545 0.3015 0.3504
4.86 0.1626 0.3069 0.3627
4.88 0.1710 0.3128 0.3720
4.90 0.1790 0.3198 0.3784
4.92 0.1858 0.3285 0.3822
4.94 0.1912 0.3395 0.3847
4.96 0.1952 0.3534 0.3869
4.98 0.1981 0.3709 0.3899
5.00 0.2008 0.3924 0.3945
5.02 0.2042 0.4180 0.4011
5.04 0.2090 0.4472 0.4099
5.06 0.2155 0.4788 0.4211
5.08 0.2235 0.5115 0.4346
5.10 0.2327 0.5436 0.4505
5.12 0.2429 0.5739 0.4691
5.14 0.2539 0.6016 0.4909
5.16 0.2660 0.6263 0.5161
5.18 0.2798 0.6478 0.5453
5.20 0.2955 0.6662 0.5786
5.22 0.3137 0.6818 0.6160
5.24 0.3341 0.6955 0.6573
5.26 0.3565 0.7087 0.7021
5.28 0.3806 0.7236 0.7496
5.30 0.4068 0.7423 0.7983
5.32 0.4358 0.7670 0.8461
5.34 0.4691 0.7989 0.8904
5.36 0.5086 0.8383 0.9281
5.38 0.5561 0.8846 0.9566
5.40 0.6129 0.9363 0.9742
5.42 0.6786 0.9916 0.9809
5.44 0.7516 1.0484 0.9784
5.46 0.8282 1.1043 0.9704
5.48 0.9037 1.1569 0.9617
5.50 0.9725 1.2044 0.9577
5.52 1.0297 1.2458 0.9636
5.54 1.0717 1.2814 0.9832
5.56 1.0974 1.3125 1.0185
5.58 1.1086 1.3411 1.0688
5.60 1.1091 1.3691 1.1314
5.62 1.1044 1.3971 1.2019
5.64 1.1007 1.4246 1.2752
5.66 1.1037 1.4500 1.3460
5.68 1.1182 1.4712 1.4099
5.70 1.1474 1.4863 1.4634
5.72 1.1928 1.4947 1.5041
5.74 1.2536 1.4972 1.5315
5.76 1.3270 1.4955 1.5466
5.78 1.4082 1.4922 1.5517
5.80 1.4916 1.4894 1.5505
5.82 1.5716 1.4887 1.5467
5.84 1.6438 1.4907 1.5438
5.86 1.7057 1.4953 1.5442
5.88 1.7560 1.5022 1.5489
5.90 1.7947 1.5113 1.5583
5.92 1.8220 1.5226 1.5718
5.94 1.8381 1.5363 1.5882
5.96 1.8433 1.5523 1.6063
5.98 1.8379 1.5698 1.6246
6.00 1.8233 1.5876 1.6419
6.02 1.8017 1.6042 1.6576
6.04 1.7761 1.6189 1.6717
6.06 1.7503 1.6318 1.6848
6.08 1.7274 1.6439 1.6977
6.10 1.7100 1.6563 1.7114
6.12 1.6994 1.6697 1.7264
6.14 1.6966 1.6841 1.7429
6.16 1.7024 1.6987 1.7607
6.18 1.7179 1.7124 1.7792
6.20 1.7439 1.7241 1.7974
6.22 1.7800 1.7334 1.8142
6.24 1.8236 1.7404 1.8275
6.26 1.8699 1.7455 1.8352
6.28 1.9120 1.7494 1.8350
6.30 1.9438 1.7524 1.8257
6.32 1.9611 1.7545 1.8069
6.34 1.9633 1.7555 1.7805
6.36 1.9527 1.7550 1.7496
6.38 1.9329 1.7529 1.7184
6.40 1.9073 1.7500 1.6914
6.42 1.8774 1.7473 1.6720
6.44 1.8432 1.7460 1.6618
6.46 1.8043 1.7467 1.6607
6.48 1.7615 1.7487 1.6666
6.50 1.7175 1.7506 1.6761
6.52 1.6769 1.7505 1.6856
6.54 1.6445 1.7470 1.6921
6.56 1.6242 1.7398 1.6938
6.58 1.6169 1.7299 1.6907
6.60 1.6204 1.7194 1.6837
6.62 1.6304 1.7104 1.6744
6.64 1.6420 1.7050 1.6645
6.66 1.6518 1.7041 1.6550
6.68 1.6589 1.7078 1.6466
6.70 1.6650 1.7153 1.6395
6.72 1.6727 1.7254 1.6338
6.74 1.6848 1.7366 1.6296
6.76 1.7026 1.7476 1.6273
6.78 1.7257 1.7573 1.6268
6.80 1.7521 1.7647 1.6284
6.82 1.7792 1.7691 1.6319
6.84 1.8044 1.7697 1.6376
6.86 1.8264 1.7662 1.6453
6.88 1.8453 1.7585 1.6546
6.90 1.8632 1.7467 1.6650
6.92 1.8826 1.7316 1.6760
6.94 1.9059 1.7141 1.6871
6.96 1.9336 1.6955 1.6980
6.98 1.9637 1.6773 1.7085
7.00 1.9918 1.6610 1.7183
7.02 2.0132 1.6481 1.7267
7.04 2.0239 1.6395 1.7325
7.06 2.0226 1.6356 1.7346
7.08 2.0103 1.6363 1.7320
7.10 1.9901 1.6407 1.7248
7.12 1.9653 1.6481 1.7142
7.14 1.9383 1.6576 1.7023
7.16 1.9099 1.6683 1.6914
7.18 1.8791 1.6793 1.6837
7.20 1.8445 1.6896 1.6805
7.22 1.8050 1.6978 1.6818
7.24 1.7608 1.7024 1.6862
7.26 1.7138 1.7019 1.6915
7.28 1.6676 1.6955 1.6953
7.30 1.6262 1.6826 1.6956
7.32 1.5931 1.6640 1.6916
7.34 1.5702 1.6410 1.6836
7.36 1.5573 1.6158 1.6733
```

Each is summed from zero, a row standing for 0.01 eV on either side, and the table gives the photon energy by which the area reaches each value. Areas are used since the mesh leaves spikes in the curve itself.

| Area under ε₂ from zero (eV) | Reached at rest by (eV) | At 300 K, pattern 1 (eV) | At 300 K, pattern 2 (eV) | Shift (meV) |
| --- | --- | --- | --- | --- |
| 0.01 | 3.567 | 2.540 | 2.392 | −1101 ± 74 |
| 0.03 | 3.778 | 3.149 | 2.605 | −901 ± 272 |
| 0.1 | 4.309 | 4.123 | 3.792 | −352 ± 166 |
| 0.3 | 5.338 | 5.025 | 4.861 | −395 ± 82 |
| 1 | 5.940 | 5.747 | 5.744 | −195 ± 2 |
| 3 | 7.054 | 6.938 | 6.941 | −115 ± 2 |

The area in each window, in eV, shows how the motion changes the absorption there.

| Window (eV) | At rest | At 300 K |
| --- | --- | --- |
| 1.5 to 2.0 | 0.0000 | 0.0002 ± 0.0001 |
| 2.0 to 2.5 | 0.0000 | 0.0146 ± 0.0056 |
| 2.5 to 3.0 | 0.0000 | 0.0181 ± 0.0060 |
| 3.0 to 3.5 | 0.0062 | 0.0271 ± 0.0041 |
| 3.5 to 4.0 | 0.0492 | 0.0482 ± 0.0104 |
| 4.0 to 4.5 | 0.0708 | 0.0717 ± 0.0038 |
| 4.5 to 5.0 | 0.0752 | 0.1415 ± 0.0099 |
| 5.0 to 5.5 | 0.2109 | 0.3579 ± 0.0099 |
| 5.5 to 6.0 | 0.6975 | 0.7129 ± 0.0133 |
| 6.0 to 6.5 | 0.9086 | 0.8623 ± 0.0064 |
| 6.5 to 7.0 | 0.8726 | 0.8487 ± 0.0172 |

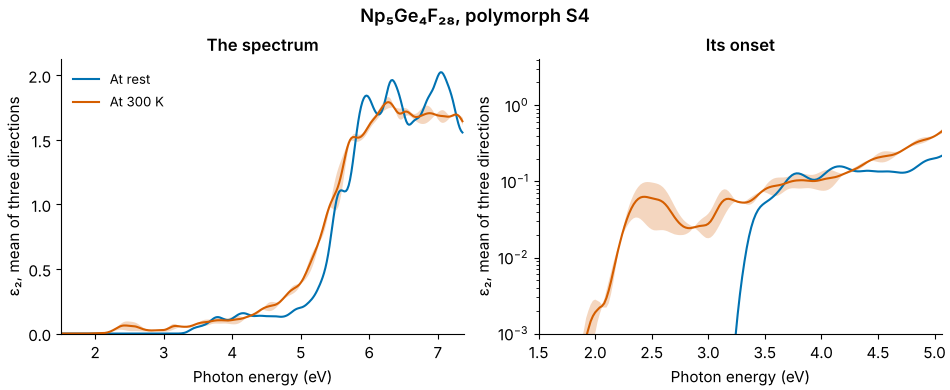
The imaginary part of the permittivity in a supercell of 74 atoms, at rest and displaced as at 300 K, on a linear and a logarithmic scale. The shading spans the two pairs of arrangements. Both curves have the same Gaussian smearing of 0.1 eV.

### Limits

The mesh's least gap at rest is 3.39 eV, against 3.37 eV at the wave vectors where the gap's shift is followed. A mesh this coarse can leave false peaks in either curve, and no finer one was tried.

The smallest areas can follow the smearing's tail and each arrangement's outermost levels, whose least gaps on the mesh are 2.93, 2.05, 1.98 and 2.37 eV. Those depend on the supercell's size, so these shifts aren't the gap's.

Electrons and holes don't interact, the gap is that of r²SCAN+rVV10+U, and spin–orbit coupling, thermal expansion and polar waves longer than the supercell are left out.

The bars are half the difference between two pairs of arrangements, and at least one in the last digit. They cover sampling alone, and two pairs can agree by chance.

The displacements are those of PET-MAD's harmonic phonons, and DFT's restoring work on them is 1.29 times the harmonic one.

### Wall time and hardware

VASP, r²SCAN+rVV10+U with spin, self-consistent density and optical spectrum of a supercell of 74 atoms: 92 min of wall time in one run, on 60 virtual x86-64 CPUs of shared hosts, with one rank on each or on every other one
VASP, r²SCAN+rVV10+U with spin, self-consistent density and optical spectrum of a supercell of 74 atoms: a median of 113.5 min of wall time each (103 to 118 over 4 runs, to the nearest minute), on 16 virtual x86-64 CPUs of shared hosts
